# Raman spectra of a single crystal: KH2Pb2AuO4, polymorph F3

The nominal charges in KH2Pb2AuO4 are K +1, H +1, Pb +2, Au +1 and O -2.

The state of this polymorph that was run is F3-1.

The modes are from r²SCAN+rVV10, and the response to a field from r²SCAN, in our DFT code.

A single crystal shows a mode's Raman tensor entry by entry. With the laser polarised along i and the analyser along j, a line's area goes as the square of the entry ij, summed over a degenerate mode's partners, times (ν₀ − ν)⁴ (n + 1)/ν, as in a powder. So turning the crystal sorts the lines by symmetry. The tensors are those calculated for the Raman spectrum, in the Cartesian axes of the relaxed cell, and are printed in its log.

The largest area is that of the mode at 332 cm⁻¹ (A) in the geometry yy, where the squared entry is 55.1555 Å⁴/amu. With that as 100, at 532 nm and 300 K, the areas are:

| cm⁻¹ | Symmetry | xx | yy | zz | yz | xz | xy |
| --- | --- | --- | --- | --- | --- | --- | --- |
| 16.9 | A | 0.3 | 0.3 | 0.1 | 0.0 | 1.0 | 0.0 |
| 25.9 | B | 0.0 | 0.0 | 0.0 | 0.1 | 0.0 | 0.0 |
| 29.2 | A | 0.0 | 0.1 | 8.6 | 0.0 | 2.0 | 0.0 |
| 31.1 | B | 0.0 | 0.0 | 0.0 | 4.0 | 0.0 | 2.7 |
| 35.7 | A | 3.2 | 3.5 | 0.3 | 0.0 | 0.0 | 0.0 |
| 37.8 | B | 0.0 | 0.0 | 0.0 | 0.0 | 0.0 | 0.0 |
| 42.3 | A | 7.3 | 17.6 | 5.4 | 0.0 | 7.6 | 0.0 |
| 43.7 | A | 5.5 | 16.1 | 9.5 | 0.0 | 9.1 | 0.0 |
| 50.5 | B | 0.0 | 0.0 | 0.0 | 14.4 | 0.0 | 8.5 |
| 51.5 | B | 0.0 | 0.0 | 0.0 | 2.2 | 0.0 | 2.3 |
| 51.7 | A | 0.5 | 1.1 | 2.9 | 0.0 | 0.5 | 0.0 |
| 53.2 | A | 0.0 | 1.0 | 6.1 | 0.0 | 0.6 | 0.0 |
| 54.2 | A | 1.0 | 17.6 | 0.6 | 0.0 | 0.9 | 0.0 |
| 54.7 | B | 0.0 | 0.0 | 0.0 | 1.7 | 0.0 | 4.8 |
| 55.5 | B | 0.0 | 0.0 | 0.0 | 0.9 | 0.0 | 0.1 |
| 59.4 | B | 0.0 | 0.0 | 0.0 | 0.0 | 0.0 | 0.0 |
| 59.6 | A | 8.3 | 2.4 | 7.3 | 0.0 | 4.6 | 0.0 |
| 62.1 | B | 0.0 | 0.0 | 0.0 | 0.3 | 0.0 | 6.4 |
| 64.8 | B | 0.0 | 0.0 | 0.0 | 0.5 | 0.0 | 0.0 |
| 64.9 | A | 5.3 | 6.1 | 0.2 | 0.0 | 2.3 | 0.0 |
| 66.0 | B | 0.0 | 0.0 | 0.0 | 0.3 | 0.0 | 0.0 |
| 68.8 | A | 0.9 | 11.1 | 0.8 | 0.0 | 4.4 | 0.0 |
| 70.8 | B | 0.0 | 0.0 | 0.0 | 0.0 | 0.0 | 0.3 |
| 72.4 | A | 1.1 | 2.0 | 2.2 | 0.0 | 8.5 | 0.0 |
| 76.0 | B | 0.0 | 0.0 | 0.0 | 0.0 | 0.0 | 0.0 |
| 76.0 | A | 0.4 | 24.7 | 0.4 | 0.0 | 0.3 | 0.0 |
| 78.0 | B | 0.0 | 0.0 | 0.0 | 0.5 | 0.0 | 0.2 |
| 78.9 | A | 0.2 | 0.1 | 1.2 | 0.0 | 1.4 | 0.0 |
| 81.5 | B | 0.0 | 0.0 | 0.0 | 5.3 | 0.0 | 13.0 |
| 82.1 | A | 0.0 | 0.1 | 0.3 | 0.0 | 2.3 | 0.0 |
| 88.1 | A | 0.3 | 2.8 | 0.3 | 0.0 | 1.9 | 0.0 |
| 90.7 | A | 5.4 | 17.4 | 14.2 | 0.0 | 4.9 | 0.0 |
| 91.5 | B | 0.0 | 0.0 | 0.0 | 0.0 | 0.0 | 0.1 |
| 95.8 | A | 0.4 | 3.6 | 1.1 | 0.0 | 0.4 | 0.0 |
| 97.4 | B | 0.0 | 0.0 | 0.0 | 0.8 | 0.0 | 1.2 |
| 99.9 | A | 4.5 | 5.2 | 26.7 | 0.0 | 5.9 | 0.0 |
| 102.2 | A | 0.0 | 1.6 | 6.0 | 0.0 | 3.3 | 0.0 |
| 104.5 | B | 0.0 | 0.0 | 0.0 | 0.0 | 0.0 | 0.0 |
| 109.5 | B | 0.0 | 0.0 | 0.0 | 0.0 | 0.0 | 0.0 |
| 113.5 | A | 1.0 | 5.6 | 10.8 | 0.0 | 3.8 | 0.0 |
| 114.4 | B | 0.0 | 0.0 | 0.0 | 0.2 | 0.0 | 1.5 |
| 122.1 | B | 0.0 | 0.0 | 0.0 | 0.1 | 0.0 | 0.1 |
| 122.8 | B | 0.0 | 0.0 | 0.0 | 0.0 | 0.0 | 0.0 |
| 123.5 | A | 2.2 | 0.1 | 1.7 | 0.0 | 0.0 | 0.0 |
| 125.9 | B | 0.0 | 0.0 | 0.0 | 0.0 | 0.0 | 0.1 |
| 130.6 | A | 10.9 | 3.1 | 41.8 | 0.0 | 0.5 | 0.0 |
| 133.4 | A | 0.1 | 1.5 | 0.0 | 0.0 | 0.0 | 0.0 |
| 137.0 | A | 1.9 | 1.0 | 4.5 | 0.0 | 0.0 | 0.0 |
| 139.5 | A | 9.3 | 7.9 | 12.6 | 0.0 | 0.0 | 0.0 |
| 163.2 | A | 7.7 | 4.9 | 0.7 | 0.0 | 0.0 | 0.0 |
| 165.5 | A | 0.1 | 1.7 | 0.5 | 0.0 | 0.8 | 0.0 |
| 173.1 | B | 0.0 | 0.0 | 0.0 | 0.0 | 0.0 | 0.0 |
| 184.3 | A | 0.5 | 0.1 | 0.2 | 0.0 | 1.5 | 0.0 |
| 184.6 | B | 0.0 | 0.0 | 0.0 | 0.1 | 0.0 | 0.0 |
| 189.4 | A | 2.2 | 6.0 | 0.5 | 0.0 | 0.5 | 0.0 |
| 193.4 | B | 0.0 | 0.0 | 0.0 | 0.0 | 0.0 | 0.0 |
| 198.8 | B | 0.0 | 0.0 | 0.0 | 0.0 | 0.0 | 0.4 |
| 215.7 | B | 0.0 | 0.0 | 0.0 | 0.1 | 0.0 | 0.1 |
| 235.5 | A | 0.0 | 0.0 | 0.0 | 0.0 | 0.0 | 0.0 |
| 238.2 | B | 0.0 | 0.0 | 0.0 | 0.0 | 0.0 | 1.5 |
| 277.2 | A | 0.0 | 0.2 | 0.5 | 0.0 | 0.0 | 0.0 |
| 278.7 | B | 0.0 | 0.0 | 0.0 | 0.0 | 0.0 | 0.0 |
| 285.0 | B | 0.0 | 0.0 | 0.0 | 0.5 | 0.0 | 1.5 |
| 310.6 | A | 0.1 | 1.3 | 0.2 | 0.0 | 0.2 | 0.0 |
| 320.7 | A | 0.0 | 4.0 | 0.6 | 0.0 | 0.0 | 0.0 |
| 326.5 | B | 0.0 | 0.0 | 0.0 | 1.8 | 0.0 | 0.1 |
| 331.6 | A | 8.2 | 100.0 | 43.9 | 0.0 | 4.8 | 0.0 |
| 337.7 | B | 0.0 | 0.0 | 0.0 | 0.0 | 0.0 | 0.0 |
| 338.9 | A | 0.7 | 17.1 | 12.2 | 0.0 | 0.7 | 0.0 |
| 338.9 | B | 0.0 | 0.0 | 0.0 | 0.1 | 0.0 | 0.5 |
| 348.0 | B | 0.0 | 0.0 | 0.0 | 0.1 | 0.0 | 0.0 |
| 355.2 | A | 0.0 | 0.0 | 0.0 | 0.0 | 0.1 | 0.0 |
| 357.4 | B | 0.0 | 0.0 | 0.0 | 3.2 | 0.0 | 1.6 |
| 362.6 | B | 0.0 | 0.0 | 0.0 | 0.0 | 0.0 | 0.0 |
| 363.5 | A | 1.6 | 4.0 | 0.1 | 0.0 | 0.0 | 0.0 |
| 367.2 | B | 0.0 | 0.0 | 0.0 | 0.2 | 0.0 | 0.0 |
| 373.4 | B | 0.0 | 0.0 | 0.0 | 0.0 | 0.0 | 0.0 |
| 378.4 | A | 1.1 | 27.3 | 4.0 | 0.0 | 0.3 | 0.0 |
| 383.4 | A | 15.8 | 14.5 | 1.7 | 0.0 | 1.9 | 0.0 |
| 389.8 | A | 8.6 | 11.5 | 2.2 | 0.0 | 0.2 | 0.0 |
| 400.2 | B | 0.0 | 0.0 | 0.0 | 0.2 | 0.0 | 0.0 |
| 425.5 | B | 0.0 | 0.0 | 0.0 | 0.0 | 0.0 | 0.0 |
| 427.4 | A | 1.1 | 0.0 | 1.8 | 0.0 | 0.0 | 0.0 |
| 438.4 | A | 0.1 | 3.7 | 0.0 | 0.0 | 0.0 | 0.0 |
| 449.2 | B | 0.0 | 0.0 | 0.0 | 0.0 | 0.0 | 0.0 |
| 509.5 | A | 3.7 | 0.0 | 1.1 | 0.0 | 0.7 | 0.0 |
| 514.8 | B | 0.0 | 0.0 | 0.0 | 0.0 | 0.0 | 0.0 |
| 520.8 | A | 2.2 | 0.0 | 0.0 | 0.0 | 0.0 | 0.0 |
| 523.7 | B | 0.0 | 0.0 | 0.0 | 0.0 | 0.0 | 0.0 |
| 529.3 | A | 2.8 | 0.3 | 0.5 | 0.0 | 0.3 | 0.0 |
| 545.0 | B | 0.0 | 0.0 | 0.0 | 0.0 | 0.0 | 0.0 |
| 551.8 | A | 7.0 | 0.0 | 7.6 | 0.0 | 1.6 | 0.0 |
| 555.6 | B | 0.0 | 0.0 | 0.0 | 0.0 | 0.0 | 0.0 |
| 805.0 | B | 0.0 | 0.0 | 0.0 | 0.0 | 0.0 | 0.2 |
| 840.3 | A | 0.3 | 0.1 | 0.2 | 0.0 | 0.2 | 0.0 |
| 857.9 | B | 0.0 | 0.0 | 0.0 | 0.0 | 0.0 | 0.0 |
| 858.8 | A | 0.0 | 0.2 | 0.0 | 0.0 | 0.0 | 0.0 |
| 906.9 | A | 0.7 | 0.0 | 0.1 | 0.0 | 0.2 | 0.0 |
| 908.7 | B | 0.0 | 0.0 | 0.0 | 0.1 | 0.0 | 0.0 |
| 910.5 | A | 0.0 | 0.0 | 0.0 | 0.0 | 0.1 | 0.0 |
| 980.5 | A | 0.2 | 0.0 | 0.1 | 0.0 | 0.8 | 0.0 |
| 981.8 | B | 0.0 | 0.0 | 0.0 | 0.0 | 0.0 | 0.0 |
| 1012.2 | B | 0.0 | 0.0 | 0.0 | 0.0 | 0.0 | 0.0 |
| 1013.4 | A | 0.0 | 0.2 | 0.2 | 0.0 | 0.3 | 0.0 |
| 1085.3 | B | 0.0 | 0.0 | 0.0 | 0.0 | 0.0 | 0.0 |
| 1086.7 | A | 0.1 | 0.1 | 0.3 | 0.0 | 0.0 | 0.0 |
| 1091.4 | B | 0.0 | 0.0 | 0.0 | 0.2 | 0.0 | 0.0 |
| 1151.2 | A | 0.0 | 0.0 | 0.0 | 0.0 | 0.0 | 0.0 |
| 1151.4 | B | 0.0 | 0.0 | 0.0 | 0.2 | 0.0 | 0.8 |
| 3209.3 | B | 0.0 | 0.0 | 0.0 | 0.0 | 0.0 | 0.6 |
| 3209.4 | A | 8.2 | 7.3 | 0.8 | 0.0 | 0.5 | 0.0 |
| 3360.4 | A | 3.1 | 4.2 | 1.3 | 0.0 | 1.3 | 0.0 |
| 3365.1 | B | 0.0 | 0.0 | 0.0 | 0.1 | 0.0 | 2.0 |
| 3365.6 | A | 0.3 | 1.0 | 0.0 | 0.0 | 0.7 | 0.0 |
| 3433.7 | B | 0.0 | 0.0 | 0.0 | 0.7 | 0.0 | 1.0 |
| 3448.3 | B | 0.0 | 0.0 | 0.0 | 0.0 | 0.0 | 0.2 |
| 3452.1 | A | 3.6 | 0.1 | 2.0 | 0.0 | 0.5 | 0.0 |

The polar modes' values are for transverse waves, and a geometry that makes a longitudinal or an oblique wave would shift them.

The Raman tensors are static ones, which hold for a laser well below the crystal's electronic transitions. On its k-mesh, r²SCAN+rVV10 gives a gap of 2.33 eV and a smallest direct gap of 2.67 eV. The r²SCAN run for the field gives a gap of 2.32 eV on its own mesh. HSE06 gives 3.15 eV, on the mesh of its run in a field. The laser's 2.33 eV lies within the range of these gaps, so the light may be absorbed, and the scattering may be resonant or nearly so.

These gaps are only a guide to where absorption starts, since semilocal functionals tend to make gaps too small, a k-mesh can miss the band edges, and excitons are left out. The modes' frequencies and symmetries don't depend on the laser, but the strengths are those of scattering far from resonance, and a spectrum measured with this laser may have different ones.

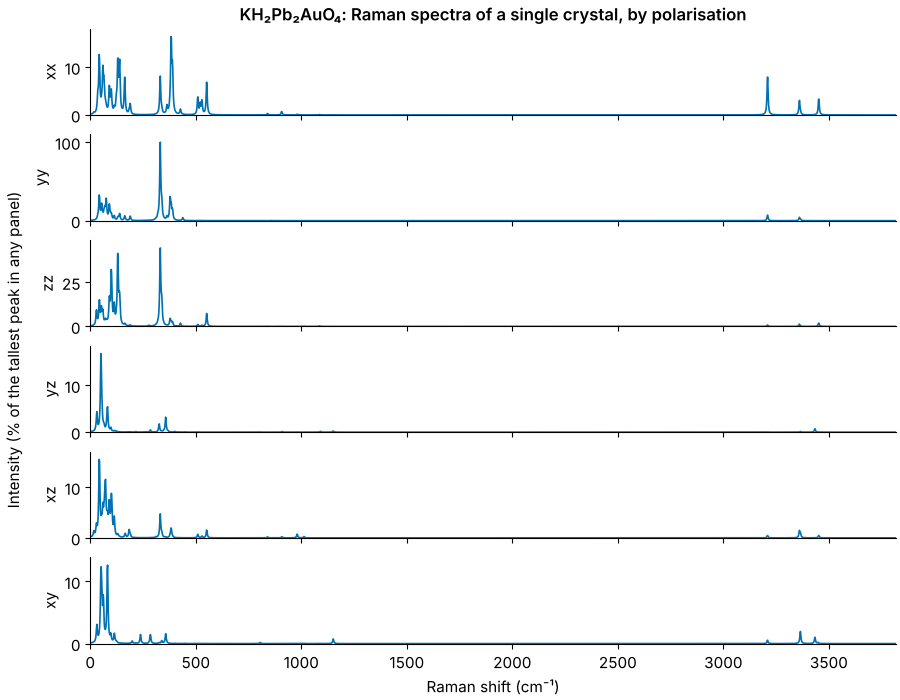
The Raman spectra of a single crystal of polymorph F3 of KH2Pb2AuO4 at 532 nm and 300 K, with resonance left out. Each panel's two letters are the Cartesian axes along which the incoming and the scattered light are polarised, and each has its own scale. Lines are drawn 6 cm⁻¹ wide.
